# Valence photoemission: SiMo3H22, polymorph S41

The nominal charges in SiMo3H22 are Si +4, Mo +6 and H -1.

An X-ray ejects a valence electron from close to a nucleus, where its orbital is much as in the free atom. So the spectrum is the density of filled states, with each element's s, p, d and f parts weighted by that atomic shell's cross-section: I(E) = Σ (σ/s) × D(E), with s the share that is explained below. The weights fall at different rates as the photons harden, so two photon energies tell the orbitals apart.

The states are from r²SCAN, at a cutoff of 500 eV, on the structure that r²SCAN+rVV10 relaxed, and are repeated in LAK, a meta-GGA of another design, for an error bar. Their energies are Kohn–Sham levels, which put localised bands at too small a binding energy. Spin–orbit splitting, satellites, lifetimes and the angle of emission are left out. Spectra are broadened to 0.6 eV at half height.

A cross-section is for a whole electron, while D(E) counts only the part of each state that lies inside the atoms' spheres. So each cross-section is divided by the share of the free atom's orbital that lies inside the same sphere. That is rough where the share is small, as for a cation's empty outer shells.

Nothing bound by more than 34 eV is shown.

Polymorph S41 has the space group P1 and 52 atoms in its cell. Taken as metals: SiMo3H22, SiMo3.

For reference, H2 and SiMo3 are relaxed in the same way and put through the same calculation. They made up the lowest mixture of competing phases at 0 K in the learned potential of the structure search. DFT may favour another mixture, so a sample that split could hold other phases, with other spectra.

The cross-sections are calculated for free atoms in their ground configurations, in the Hartree–Fock–Slater model, without relativity. For each electron of a shell l they are σ = (4π²αω/3)[l R(l − 1)² + (l + 1) R(l + 1)²]/(2l + 1), with R the radial dipole integral to the continuum. Each orbital is given the cross-section of the element's outermost shell of that kind. Where the filled s or p shell beneath is in the valence too, states within 6 eV of that deep band's peak are given the deep shell's cross-section instead. A d or f part with no such shell in the valence is mostly the neighbours' tails, and gets no weight.

| Shell | Level in the free atom (eV) | Barns per electron at 1.5 keV | Barns per electron at 6 keV | Radius set for the sphere (Å) | Share inside it |
| --- | --- | --- | --- | --- | --- |
| H 1s | -13.6 | 2.94 | 0.0263 | 0.6 | 0.396 |
| H 2p | -3.4 | 0.000827 | 0.00000186 | 0.6 | 0.00616 |
| Si 3s | -13.6 | 538 | 16.4 | 1.11 | 0.571 |
| Si 3p | -6.5 | 92.5 | 0.771 | 1.11 | 0.358 |
| Mo 5s | -5.7 | 219 | 14.3 | 1.45 | 0.252 |
| Mo 5p | -3.1 | 79.4 | 2.8 | 1.45 | 0.0633 |
| Mo 4d | -7.2 | 862 | 7.92 | 1.45 | 0.874 |

## SiMo3H22, polymorph S41

In r²SCAN, on a 9×9×1 mesh, the Fermi level is at -0.4859 eV. The settings and the last cycles are below, and then, as a sample of VASP's projections, those of the highest filled band at the first k-point. The atoms are 44 H, 2 Si, 6 Mo, in that order.

```
ENCUT = 500
ISMEAR = 0
SIGMA = 0.1
METAGGA = R2SCAN
LORBIT = 1
RWIGS = 0.6 1.11 1.45

       N       E                     dE             d eps       ncg     rms          rms(c)
DAV:  25    -0.329606632523E+03   -0.50143E-04   -0.62332E-04  8956   0.553E-02    0.313E-02
DAV:  26    -0.329606635063E+03   -0.25399E-05   -0.14332E-05  7324   0.154E-02
   1 F= -.32960664E+03 E0= -.32959682E+03  d E =-.196344E-01

band    65 # energy   -0.49776327 # occ.  1.13338508
ion      s     py     pz     px    dxy    dyz    dz2    dxz  x2-y2  fy3x2   fxyz   fyz2    fz3   fxz2   fzx2    fx3    tot
    1  0.000  0.000  0.004  0.000  0.000  0.000  0.000  0.000  0.000  0.000  0.000  0.000  0.000  0.000  0.000  0.000  0.004
    2  0.000  0.000  0.004  0.000  0.000  0.000  0.000  0.000  0.000  0.000  0.000  0.000  0.000  0.000  0.000  0.000  0.004
    3  0.001  0.000  0.000  0.000  0.000  0.000  0.000  0.000  0.000  0.000  0.000  0.000  0.000  0.000  0.000  0.000  0.001
    4  0.000  0.000  0.000  0.000  0.000  0.000  0.000  0.000  0.000  0.000  0.000  0.000  0.000  0.000  0.000  0.000  0.000
    5  0.000  0.000  0.000  0.000  0.000  0.000  0.000  0.000  0.000  0.000  0.000  0.000  0.000  0.000  0.000  0.000  0.000
    6  0.001  0.000  0.000  0.000  0.000  0.000  0.000  0.000  0.000  0.000  0.000  0.000  0.000  0.000  0.000  0.000  0.001
    7  0.000  0.000  0.000  0.000  0.000  0.000  0.000  0.000  0.000  0.000  0.000  0.000  0.000  0.000  0.000  0.000  0.000
    8  0.000  0.000  0.000  0.000  0.000  0.000  0.000  0.000  0.000  0.000  0.000  0.000  0.000  0.000  0.000  0.000  0.000
    9  0.000  0.000  0.000  0.000  0.000  0.000  0.000  0.000  0.000  0.000  0.000  0.000  0.000  0.000  0.000  0.000  0.000
   10  0.000  0.000  0.000  0.000  0.000  0.000  0.000  0.000  0.000  0.000  0.000  0.000  0.000  0.000  0.000  0.000  0.000
   11  0.000  0.000  0.000  0.000  0.000  0.000  0.000  0.000  0.000  0.000  0.000  0.000  0.000  0.000  0.000  0.000  0.000
   12  0.000  0.000  0.000  0.000  0.000  0.000  0.000  0.000  0.000  0.000  0.000  0.000  0.000  0.000  0.000  0.000  0.000
   13  0.000  0.000  0.000  0.000  0.000  0.000  0.000  0.000  0.000  0.000  0.000  0.000  0.000  0.000  0.000  0.000  0.000
   14  0.000  0.000  0.000  0.000  0.000  0.000  0.000  0.000  0.000  0.000  0.000  0.000  0.000  0.000  0.000  0.000  0.000
   15  0.000  0.000  0.000  0.000  0.000  0.000  0.000  0.000  0.000  0.000  0.000  0.000  0.000  0.000  0.000  0.000  0.000
   16  0.000  0.000  0.000  0.000  0.000  0.000  0.000  0.000  0.000  0.000  0.000  0.000  0.000  0.000  0.000  0.000  0.000
   17  0.000  0.000  0.000  0.000  0.000  0.000  0.000  0.000  0.000  0.000  0.000  0.000  0.000  0.000  0.000  0.000  0.000
   18  0.000  0.000  0.000  0.000  0.000  0.000  0.000  0.000  0.000  0.000  0.000  0.000  0.000  0.000  0.000  0.000  0.000
   19  0.000  0.000  0.000  0.000  0.000  0.000  0.000  0.000  0.000  0.000  0.000  0.000  0.000  0.000  0.000  0.000  0.000
   20  0.000  0.000  0.000  0.000  0.000  0.000  0.000  0.000  0.000  0.000  0.000  0.000  0.000  0.000  0.000  0.000  0.000
   21  0.000  0.000  0.000  0.000  0.000  0.000  0.000  0.000  0.000  0.000  0.000  0.000  0.000  0.000  0.000  0.000  0.000
   22  0.000  0.000  0.000  0.000  0.000  0.000  0.000  0.000  0.000  0.000  0.000  0.000  0.000  0.000  0.000  0.000  0.000
   23  0.000  0.000  0.000  0.000  0.000  0.000  0.000  0.000  0.000  0.000  0.000  0.000  0.000  0.000  0.000  0.000  0.000
   24  0.000  0.000  0.000  0.000  0.000  0.000  0.000  0.000  0.000  0.000  0.000  0.000  0.000  0.000  0.000  0.000  0.000
   25  0.000  0.000  0.000  0.000  0.000  0.000  0.000  0.000  0.000  0.000  0.000  0.000  0.000  0.000  0.000  0.000  0.000
   26  0.000  0.000  0.000  0.000  0.000  0.000  0.000  0.000  0.000  0.000  0.000  0.000  0.000  0.000  0.000  0.000  0.000
   27  0.000  0.000  0.000  0.000  0.000  0.000  0.000  0.000  0.000  0.000  0.000  0.000  0.000  0.000  0.000  0.000  0.000
   28  0.000  0.000  0.000  0.000  0.000  0.000  0.000  0.000  0.000  0.000  0.000  0.000  0.000  0.000  0.000  0.000  0.000
   29  0.000  0.000  0.000  0.000  0.000  0.000  0.000  0.000  0.000  0.000  0.000  0.000  0.000  0.000  0.000  0.000  0.000
   30  0.000  0.000  0.000  0.000  0.000  0.000  0.000  0.000  0.000  0.000  0.000  0.000  0.000  0.000  0.000  0.000  0.000
   31  0.000  0.000  0.000  0.000  0.000  0.000  0.000  0.000  0.000  0.000  0.000  0.000  0.000  0.000  0.000  0.000  0.000
   32  0.000  0.000  0.000  0.000  0.000  0.000  0.000  0.000  0.000  0.000  0.000  0.000  0.000  0.000  0.000  0.000  0.000
   33  0.000  0.000  0.000  0.000  0.000  0.000  0.000  0.000  0.000  0.000  0.000  0.000  0.000  0.000  0.000  0.000  0.000
   34  0.000  0.000  0.000  0.000  0.000  0.000  0.000  0.000  0.000  0.000  0.000  0.000  0.000  0.000  0.000  0.000  0.000
   35  0.000  0.000  0.000  0.000  0.000  0.000  0.000  0.000  0.000  0.000  0.000  0.000  0.000  0.000  0.000  0.000  0.000
   36  0.000  0.000  0.000  0.000  0.000  0.000  0.000  0.000  0.000  0.000  0.000  0.000  0.000  0.000  0.000  0.000  0.000
   37  0.000  0.000  0.000  0.000  0.000  0.000  0.000  0.000  0.000  0.000  0.000  0.000  0.000  0.000  0.000  0.000  0.000
   38  0.000  0.000  0.000  0.000  0.000  0.000  0.000  0.000  0.000  0.000  0.000  0.000  0.000  0.000  0.000  0.000  0.000
   39  0.000  0.000  0.000  0.000  0.000  0.000  0.000  0.000  0.000  0.000  0.000  0.000  0.000  0.000  0.000  0.000  0.000
   40  0.000  0.000  0.000  0.000  0.000  0.000  0.000  0.000  0.000  0.000  0.000  0.000  0.000  0.000  0.000  0.000  0.000
   41  0.000  0.000  0.000  0.000  0.000  0.000  0.000  0.000  0.000  0.000  0.000  0.000  0.000  0.000  0.000  0.000  0.000
   42  0.000  0.000  0.000  0.000  0.000  0.000  0.000  0.000  0.000  0.000  0.000  0.000  0.000  0.000  0.000  0.000  0.000
   43  0.010  0.000  0.000  0.000  0.000  0.000  0.000  0.000  0.000  0.000  0.000  0.000  0.000  0.000  0.000  0.000  0.010
   44  0.010  0.000  0.000  0.000  0.000  0.000  0.000  0.000  0.000  0.000  0.000  0.000  0.000  0.000  0.000  0.000  0.010
   45  0.021  0.000  0.012  0.000  0.000  0.000  0.001  0.000  0.000  0.000  0.000  0.000  0.000  0.000  0.000  0.000  0.033
   46  0.021  0.000  0.012  0.000  0.000  0.000  0.001  0.000  0.000  0.000  0.000  0.000  0.000  0.000  0.000  0.000  0.034
   47  0.001  0.000  0.051  0.000  0.000  0.000  0.097  0.000  0.000  0.000  0.000  0.000  0.006  0.000  0.000  0.000  0.154
   48  0.015  0.000  0.021  0.000  0.000  0.000  0.025  0.000  0.000  0.000  0.000  0.000  0.001  0.000  0.003  0.000  0.065
   49  0.015  0.000  0.021  0.000  0.000  0.000  0.025  0.000  0.000  0.000  0.000  0.000  0.001  0.000  0.003  0.000  0.065
   50  0.015  0.000  0.021  0.000  0.000  0.000  0.025  0.000  0.000  0.000  0.000  0.000  0.001  0.000  0.003  0.000  0.065
   51  0.015  0.000  0.021  0.000  0.000  0.000  0.025  0.000  0.000  0.000  0.000  0.000  0.001  0.000  0.003  0.000  0.065
   52  0.001  0.000  0.051  0.000  0.000  0.000  0.097  0.000  0.000  0.000  0.000  0.000  0.006  0.000  0.000  0.000  0.154
tot    0.126  0.000  0.218  0.000  0.000  0.000  0.295  0.000  0.001  0.000  0.000  0.000  0.016  0.000  0.011  0.000  0.667
```

In LAK, on a 9×9×1 mesh, the Fermi level is at -0.3844 eV. The settings and the last cycles are below, and then, as a sample of VASP's projections, those of the highest filled band at the first k-point. The atoms are 44 H, 2 Si, 6 Mo, in that order.

```
ENCUT = 500
ISMEAR = 0
SIGMA = 0.1
METAGGA = LAK
LORBIT = 1
RWIGS = 0.6 1.11 1.45

       N       E                     dE             d eps       ncg     rms          rms(c)
DAV:  26    -0.713683069270E+02   -0.46602E-04   -0.10051E-03  8940   0.787E-02    0.324E-02
DAV:  27    -0.713683105594E+02   -0.36325E-05   -0.99547E-05  8284   0.337E-02
   1 F= -.71368311E+02 E0= -.71357203E+02  d E =-.222145E-01

band    65 # energy   -0.41405281 # occ.  1.32457208
ion      s     py     pz     px    dxy    dyz    dz2    dxz  x2-y2  fy3x2   fxyz   fyz2    fz3   fxz2   fzx2    fx3    tot
    1  0.000  0.000  0.004  0.000  0.000  0.000  0.000  0.000  0.000  0.000  0.000  0.000  0.000  0.000  0.000  0.000  0.004
    2  0.000  0.000  0.004  0.000  0.000  0.000  0.000  0.000  0.000  0.000  0.000  0.000  0.000  0.000  0.000  0.000  0.004
    3  0.000  0.000  0.000  0.000  0.000  0.000  0.000  0.000  0.000  0.000  0.000  0.000  0.000  0.000  0.000  0.000  0.000
    4  0.000  0.000  0.000  0.000  0.000  0.000  0.000  0.000  0.000  0.000  0.000  0.000  0.000  0.000  0.000  0.000  0.000
    5  0.000  0.000  0.000  0.000  0.000  0.000  0.000  0.000  0.000  0.000  0.000  0.000  0.000  0.000  0.000  0.000  0.000
    6  0.000  0.000  0.000  0.000  0.000  0.000  0.000  0.000  0.000  0.000  0.000  0.000  0.000  0.000  0.000  0.000  0.000
    7  0.000  0.000  0.000  0.000  0.000  0.000  0.000  0.000  0.000  0.000  0.000  0.000  0.000  0.000  0.000  0.000  0.000
    8  0.000  0.000  0.000  0.000  0.000  0.000  0.000  0.000  0.000  0.000  0.000  0.000  0.000  0.000  0.000  0.000  0.000
    9  0.000  0.000  0.000  0.000  0.000  0.000  0.000  0.000  0.000  0.000  0.000  0.000  0.000  0.000  0.000  0.000  0.000
   10  0.000  0.000  0.000  0.000  0.000  0.000  0.000  0.000  0.000  0.000  0.000  0.000  0.000  0.000  0.000  0.000  0.000
   11  0.000  0.000  0.000  0.000  0.000  0.000  0.000  0.000  0.000  0.000  0.000  0.000  0.000  0.000  0.000  0.000  0.000
   12  0.000  0.000  0.000  0.000  0.000  0.000  0.000  0.000  0.000  0.000  0.000  0.000  0.000  0.000  0.000  0.000  0.000
   13  0.000  0.000  0.000  0.000  0.000  0.000  0.000  0.000  0.000  0.000  0.000  0.000  0.000  0.000  0.000  0.000  0.000
   14  0.000  0.000  0.000  0.000  0.000  0.000  0.000  0.000  0.000  0.000  0.000  0.000  0.000  0.000  0.000  0.000  0.000
   15  0.000  0.000  0.000  0.000  0.000  0.000  0.000  0.000  0.000  0.000  0.000  0.000  0.000  0.000  0.000  0.000  0.000
   16  0.000  0.000  0.000  0.000  0.000  0.000  0.000  0.000  0.000  0.000  0.000  0.000  0.000  0.000  0.000  0.000  0.000
   17  0.000  0.000  0.000  0.000  0.000  0.000  0.000  0.000  0.000  0.000  0.000  0.000  0.000  0.000  0.000  0.000  0.000
   18  0.000  0.000  0.000  0.000  0.000  0.000  0.000  0.000  0.000  0.000  0.000  0.000  0.000  0.000  0.000  0.000  0.000
   19  0.000  0.000  0.000  0.000  0.000  0.000  0.000  0.000  0.000  0.000  0.000  0.000  0.000  0.000  0.000  0.000  0.000
   20  0.000  0.000  0.000  0.000  0.000  0.000  0.000  0.000  0.000  0.000  0.000  0.000  0.000  0.000  0.000  0.000  0.000
   21  0.000  0.000  0.000  0.000  0.000  0.000  0.000  0.000  0.000  0.000  0.000  0.000  0.000  0.000  0.000  0.000  0.000
   22  0.000  0.000  0.000  0.000  0.000  0.000  0.000  0.000  0.000  0.000  0.000  0.000  0.000  0.000  0.000  0.000  0.000
   23  0.000  0.000  0.000  0.000  0.000  0.000  0.000  0.000  0.000  0.000  0.000  0.000  0.000  0.000  0.000  0.000  0.000
   24  0.000  0.000  0.000  0.000  0.000  0.000  0.000  0.000  0.000  0.000  0.000  0.000  0.000  0.000  0.000  0.000  0.000
   25  0.000  0.000  0.000  0.000  0.000  0.000  0.000  0.000  0.000  0.000  0.000  0.000  0.000  0.000  0.000  0.000  0.000
   26  0.000  0.000  0.000  0.000  0.000  0.000  0.000  0.000  0.000  0.000  0.000  0.000  0.000  0.000  0.000  0.000  0.000
   27  0.000  0.000  0.000  0.000  0.000  0.000  0.000  0.000  0.000  0.000  0.000  0.000  0.000  0.000  0.000  0.000  0.000
   28  0.000  0.000  0.000  0.000  0.000  0.000  0.000  0.000  0.000  0.000  0.000  0.000  0.000  0.000  0.000  0.000  0.000
   29  0.000  0.000  0.000  0.000  0.000  0.000  0.000  0.000  0.000  0.000  0.000  0.000  0.000  0.000  0.000  0.000  0.000
   30  0.000  0.000  0.000  0.000  0.000  0.000  0.000  0.000  0.000  0.000  0.000  0.000  0.000  0.000  0.000  0.000  0.000
   31  0.000  0.000  0.000  0.000  0.000  0.000  0.000  0.000  0.000  0.000  0.000  0.000  0.000  0.000  0.000  0.000  0.000
   32  0.000  0.000  0.000  0.000  0.000  0.000  0.000  0.000  0.000  0.000  0.000  0.000  0.000  0.000  0.000  0.000  0.000
   33  0.000  0.000  0.000  0.000  0.000  0.000  0.000  0.000  0.000  0.000  0.000  0.000  0.000  0.000  0.000  0.000  0.000
   34  0.000  0.000  0.000  0.000  0.000  0.000  0.000  0.000  0.000  0.000  0.000  0.000  0.000  0.000  0.000  0.000  0.000
   35  0.000  0.000  0.000  0.000  0.000  0.000  0.000  0.000  0.000  0.000  0.000  0.000  0.000  0.000  0.000  0.000  0.000
   36  0.000  0.000  0.000  0.000  0.000  0.000  0.000  0.000  0.000  0.000  0.000  0.000  0.000  0.000  0.000  0.000  0.000
   37  0.000  0.000  0.000  0.000  0.000  0.000  0.000  0.000  0.000  0.000  0.000  0.000  0.000  0.000  0.000  0.000  0.000
   38  0.000  0.000  0.000  0.000  0.000  0.000  0.000  0.000  0.000  0.000  0.000  0.000  0.000  0.000  0.000  0.000  0.000
   39  0.000  0.000  0.000  0.000  0.000  0.000  0.000  0.000  0.000  0.000  0.000  0.000  0.000  0.000  0.000  0.000  0.000
   40  0.000  0.000  0.000  0.000  0.000  0.000  0.000  0.000  0.000  0.000  0.000  0.000  0.000  0.000  0.000  0.000  0.000
   41  0.000  0.000  0.000  0.000  0.000  0.000  0.000  0.000  0.000  0.000  0.000  0.000  0.000  0.000  0.000  0.000  0.000
   42  0.000  0.000  0.000  0.000  0.000  0.000  0.000  0.000  0.000  0.000  0.000  0.000  0.000  0.000  0.000  0.000  0.000
   43  0.009  0.000  0.000  0.000  0.000  0.000  0.000  0.000  0.000  0.000  0.000  0.000  0.000  0.000  0.000  0.000  0.009
   44  0.009  0.000  0.000  0.000  0.000  0.000  0.000  0.000  0.000  0.000  0.000  0.000  0.000  0.000  0.000  0.000  0.009
   45  0.020  0.000  0.011  0.000  0.000  0.000  0.001  0.000  0.000  0.000  0.000  0.000  0.000  0.000  0.000  0.000  0.032
   46  0.020  0.000  0.011  0.000  0.000  0.000  0.001  0.000  0.000  0.000  0.000  0.000  0.000  0.000  0.000  0.000  0.032
   47  0.001  0.000  0.052  0.000  0.000  0.000  0.090  0.000  0.000  0.000  0.000  0.000  0.006  0.000  0.000  0.000  0.149
   48  0.015  0.000  0.022  0.000  0.000  0.000  0.026  0.000  0.000  0.000  0.000  0.000  0.001  0.000  0.003  0.000  0.067
   49  0.015  0.000  0.022  0.000  0.000  0.000  0.026  0.000  0.000  0.000  0.000  0.000  0.001  0.000  0.003  0.000  0.067
   50  0.015  0.000  0.022  0.000  0.000  0.000  0.026  0.000  0.000  0.000  0.000  0.000  0.001  0.000  0.003  0.000  0.067
   51  0.015  0.000  0.022  0.000  0.000  0.000  0.026  0.000  0.000  0.000  0.000  0.000  0.001  0.000  0.003  0.000  0.067
   52  0.001  0.000  0.052  0.000  0.000  0.000  0.091  0.000  0.000  0.000  0.000  0.000  0.006  0.000  0.000  0.000  0.150
tot    0.122  0.000  0.221  0.000  0.000  0.000  0.289  0.000  0.000  0.000  0.000  0.000  0.018  0.000  0.010  0.000  0.660
```

The filled states of r²SCAN, per eV and atom, summed from VASP's projections with a Gaussian of standard deviation 0.15 eV, and the two spectra in barns per eV and atom, are below. Rows with next to no filled states are left out.

| Binding energy (eV) | H s | H p | Si s | Si p | Mo s | Mo p | Mo d | At 1.5 keV | At 6 keV |
| --- | --- | --- | --- | --- | --- | --- | --- | --- | --- |
| -0.2 | 0.000 | 0.000 | 0.000 | 0.000 | 0.000 | 0.001 | 0.005 | 11.7 | 0.154 |
| 0.0 | 0.000 | 0.000 | 0.000 | 0.000 | 0.001 | 0.002 | 0.021 | 28.6 | 0.369 |
| 0.2 | 0.001 | 0.000 | 0.000 | 0.001 | 0.001 | 0.004 | 0.042 | 55.1 | 0.691 |
| 0.4 | 0.002 | 0.001 | 0.000 | 0.001 | 0.002 | 0.006 | 0.082 | 88.7 | 1.07 |
| 0.6 | 0.002 | 0.001 | 0.000 | 0.002 | 0.002 | 0.007 | 0.118 | 121 | 1.43 |
| 0.8 | 0.002 | 0.001 | 0.000 | 0.002 | 0.002 | 0.008 | 0.138 | 145 | 1.7 |
| 1.0 | 0.002 | 0.001 | 0.000 | 0.003 | 0.002 | 0.010 | 0.157 | 157 | 1.85 |
| 1.2 | 0.002 | 0.001 | 0.000 | 0.005 | 0.002 | 0.011 | 0.148 | 151 | 1.82 |
| 1.4 | 0.002 | 0.001 | 0.000 | 0.006 | 0.002 | 0.011 | 0.111 | 132 | 1.62 |
| 1.6 | 0.002 | 0.001 | 0.000 | 0.005 | 0.002 | 0.008 | 0.096 | 111 | 1.39 |
| 1.8 | 0.001 | 0.001 | 0.000 | 0.004 | 0.002 | 0.007 | 0.082 | 96.3 | 1.22 |
| 2.0 | 0.001 | 0.001 | 0.000 | 0.003 | 0.002 | 0.007 | 0.072 | 89.1 | 1.14 |
| 2.2 | 0.002 | 0.001 | 0.000 | 0.003 | 0.002 | 0.007 | 0.085 | 84.5 | 1.08 |
| 2.4 | 0.002 | 0.000 | 0.000 | 0.002 | 0.002 | 0.005 | 0.065 | 75.4 | 0.967 |
| 2.6 | 0.002 | 0.000 | 0.000 | 0.001 | 0.001 | 0.004 | 0.048 | 70.9 | 0.914 |
| 2.8 | 0.003 | 0.000 | 0.000 | 0.002 | 0.003 | 0.005 | 0.073 | 79.6 | 1.04 |
| 3.0 | 0.006 | 0.000 | 0.000 | 0.004 | 0.003 | 0.006 | 0.085 | 92 | 1.21 |
| 3.2 | 0.011 | 0.001 | 0.000 | 0.005 | 0.004 | 0.007 | 0.089 | 99.6 | 1.35 |
| 3.4 | 0.018 | 0.001 | 0.001 | 0.005 | 0.005 | 0.008 | 0.088 | 103 | 1.43 |
| 3.6 | 0.016 | 0.001 | 0.001 | 0.004 | 0.006 | 0.008 | 0.090 | 101 | 1.44 |
| 3.8 | 0.013 | 0.001 | 0.001 | 0.004 | 0.006 | 0.006 | 0.082 | 93.3 | 1.35 |
| 4.0 | 0.015 | 0.001 | 0.002 | 0.006 | 0.005 | 0.005 | 0.071 | 77.2 | 1.13 |
| 4.2 | 0.011 | 0.000 | 0.001 | 0.005 | 0.003 | 0.003 | 0.042 | 57.3 | 0.859 |
| 4.4 | 0.014 | 0.000 | 0.000 | 0.010 | 0.003 | 0.003 | 0.026 | 44.9 | 0.737 |
| 4.6 | 0.020 | 0.000 | 0.001 | 0.015 | 0.005 | 0.005 | 0.030 | 42.7 | 0.775 |
| 4.8 | 0.020 | 0.000 | 0.002 | 0.014 | 0.005 | 0.006 | 0.029 | 41.7 | 0.799 |
| 5.0 | 0.018 | 0.000 | 0.001 | 0.011 | 0.004 | 0.005 | 0.022 | 37.7 | 0.753 |
| 5.2 | 0.021 | 0.000 | 0.001 | 0.009 | 0.004 | 0.006 | 0.019 | 34 | 0.71 |
| 5.4 | 0.035 | 0.001 | 0.001 | 0.009 | 0.004 | 0.006 | 0.019 | 31.7 | 0.682 |
| 5.6 | 0.099 | 0.003 | 0.000 | 0.007 | 0.004 | 0.005 | 0.017 | 28.9 | 0.633 |
| 5.8 | 0.257 | 0.009 | 0.000 | 0.005 | 0.004 | 0.005 | 0.013 | 24.9 | 0.55 |
| 6.0 | 0.404 | 0.015 | 0.000 | 0.003 | 0.003 | 0.003 | 0.009 | 20.8 | 0.461 |
| 6.2 | 0.404 | 0.015 | 0.001 | 0.002 | 0.002 | 0.003 | 0.007 | 19 | 0.427 |
| 6.4 | 0.301 | 0.011 | 0.001 | 0.003 | 0.003 | 0.003 | 0.010 | 18.8 | 0.439 |
| 6.6 | 0.194 | 0.007 | 0.001 | 0.002 | 0.003 | 0.004 | 0.009 | 18 | 0.43 |
| 6.8 | 0.118 | 0.004 | 0.001 | 0.001 | 0.002 | 0.003 | 0.007 | 17.3 | 0.419 |
| 7.0 | 0.076 | 0.002 | 0.000 | 0.001 | 0.003 | 0.004 | 0.009 | 19.7 | 0.481 |
| 7.2 | 0.049 | 0.001 | 0.000 | 0.001 | 0.004 | 0.006 | 0.014 | 24.3 | 0.601 |
| 7.4 | 0.027 | 0.000 | 0.001 | 0.001 | 0.006 | 0.006 | 0.017 | 27.3 | 0.686 |
| 7.6 | 0.015 | 0.000 | 0.001 | 0.001 | 0.005 | 0.005 | 0.015 | 28 | 0.714 |
| 7.8 | 0.015 | 0.000 | 0.001 | 0.000 | 0.006 | 0.004 | 0.016 | 29.1 | 0.757 |
| 8.0 | 0.017 | 0.000 | 0.001 | 0.000 | 0.007 | 0.005 | 0.018 | 31.5 | 0.83 |
| 8.2 | 0.019 | 0.000 | 0.002 | 0.000 | 0.009 | 0.005 | 0.020 | 32.1 | 0.854 |
| 8.4 | 0.015 | 0.000 | 0.003 | 0.000 | 0.007 | 0.004 | 0.016 | 29 | 0.775 |
| 8.6 | 0.010 | 0.000 | 0.005 | 0.000 | 0.004 | 0.003 | 0.011 | 24.5 | 0.663 |
| 8.8 | 0.008 | 0.000 | 0.007 | 0.000 | 0.003 | 0.002 | 0.008 | 21.4 | 0.603 |
| 9.0 | 0.007 | 0.000 | 0.009 | 0.000 | 0.003 | 0.002 | 0.006 | 20 | 0.601 |
| 9.2 | 0.006 | 0.000 | 0.011 | 0.000 | 0.003 | 0.002 | 0.003 | 20 | 0.636 |
| 9.4 | 0.007 | 0.000 | 0.014 | 0.000 | 0.003 | 0.002 | 0.003 | 20.8 | 0.684 |
| 9.6 | 0.007 | 0.000 | 0.015 | 0.000 | 0.004 | 0.002 | 0.003 | 20.5 | 0.69 |
| 9.8 | 0.006 | 0.000 | 0.012 | 0.000 | 0.004 | 0.001 | 0.002 | 18.2 | 0.635 |
| 10.0 | 0.005 | 0.000 | 0.010 | 0.000 | 0.004 | 0.001 | 0.001 | 15.3 | 0.558 |
| 10.2 | 0.004 | 0.000 | 0.008 | 0.000 | 0.004 | 0.001 | 0.001 | 12.7 | 0.485 |
| 10.4 | 0.004 | 0.000 | 0.007 | 0.000 | 0.004 | 0.001 | 0.001 | 10.1 | 0.402 |
| 10.6 | 0.002 | 0.000 | 0.004 | 0.000 | 0.003 | 0.000 | 0.000 | 7.08 | 0.294 |
| 10.8 | 0.001 | 0.000 | 0.002 | 0.000 | 0.002 | 0.000 | 0.000 | 4.07 | 0.176 |
| 11.0 | 0.000 | 0.000 | 0.001 | 0.000 | 0.001 | 0.000 | 0.000 | 1.8 | 0.0804 |

The peaks at 1.5 keV are below. A peak's place in LAK is the energy that has the same share of the electrons above it.

| Phase | Binding energy (eV) | In LAK (eV) | Height (b/eV per atom) | Made of |
| --- | --- | --- | --- | --- |
| S41 | 1.0 ± <0.1 | 1.0 | 157 | Mo d 91% |
| S41 | 3.4 ± 0.1 | 3.5 | 103 | Mo d 85% |
| S41 | 8.1 ± 0.2 | 8.3 | 32.2 | Mo d 55%, Mo s 20%, Mo p 19% |

## H2, a competing phase

In r²SCAN, on a 8×8×6 mesh, the highest filled level is at -8.9465 eV. The settings and the last cycles are below, and then, as a sample of VASP's projections, those of the highest filled band at the first k-point. The atoms are 4 H, in that order.

```
ENCUT = 500
ISMEAR = 0
SIGMA = 0.03
METAGGA = R2SCAN
LORBIT = 1
RWIGS = 0.6

       N       E                     dE             d eps       ncg     rms          rms(c)
DAV:   4    -0.137838302920E+02    0.43484E-05   -0.28104E-06  2004   0.127E-02    0.233E-03
DAV:   5    -0.137838277452E+02    0.25468E-05   -0.73996E-07  1740   0.608E-03
   1 F= -.13783828E+02 E0= -.13783828E+02  d E =-.560720E-12

band     2 # energy   -8.99469374 # occ.  2.00000000
ion      s     py     pz     px    dxy    dyz    dz2    dxz  x2-y2    tot
    1  0.152  0.003  0.003  0.000  0.000  0.001  0.000  0.000  0.000  0.159
    2  0.152  0.003  0.003  0.000  0.000  0.001  0.000  0.000  0.000  0.159
    3  0.152  0.003  0.003  0.000  0.000  0.001  0.000  0.000  0.000  0.159
    4  0.152  0.003  0.003  0.000  0.000  0.001  0.000  0.000  0.000  0.159
tot    0.607  0.012  0.013  0.000  0.000  0.003  0.000  0.000  0.001  0.635
```

In LAK, on a 8×8×6 mesh, the highest filled level is at -9.0469 eV. The settings and the last cycles are below, and then, as a sample of VASP's projections, those of the highest filled band at the first k-point. The atoms are 4 H, in that order.

```
ENCUT = 500
ISMEAR = 0
SIGMA = 0.03
METAGGA = LAK
LORBIT = 1
RWIGS = 0.6

       N       E                     dE             d eps       ncg     rms          rms(c)
DAV:   5    -0.139252329006E+02   -0.74685E-05   -0.72440E-06  1712   0.189E-02    0.117E-03
DAV:   6    -0.139252353489E+02   -0.24484E-05   -0.29932E-07  1276   0.330E-03
   1 F= -.13925235E+02 E0= -.13925235E+02  d E =-.409821E-18

band     2 # energy   -9.09625375 # occ.  2.00000000
ion      s     py     pz     px    dxy    dyz    dz2    dxz  x2-y2    tot
    1  0.152  0.003  0.003  0.000  0.000  0.001  0.000  0.000  0.000  0.159
    2  0.152  0.003  0.003  0.000  0.000  0.001  0.000  0.000  0.000  0.159
    3  0.152  0.003  0.003  0.000  0.000  0.001  0.000  0.000  0.000  0.159
    4  0.152  0.003  0.003  0.000  0.000  0.001  0.000  0.000  0.000  0.159
tot    0.607  0.012  0.013  0.000  0.000  0.002  0.000  0.000  0.001  0.635
```

The filled states of r²SCAN, per eV and atom, summed from VASP's projections with a Gaussian of standard deviation 0.15 eV, and the two spectra in barns per eV and atom, are below. Rows with next to no filled states are left out.

| Binding energy (eV) | H s | H p | At 1.5 keV | At 6 keV |
| --- | --- | --- | --- | --- |
| -0.4 | 0.002 | 0.000 | 0.233 | 0.00209 |
| -0.2 | 0.044 | 0.002 | 0.925 | 0.00828 |
| 0.0 | 0.286 | 0.011 | 2.24 | 0.0201 |
| 0.2 | 0.590 | 0.023 | 3.51 | 0.0314 |
| 0.4 | 0.598 | 0.023 | 3.83 | 0.0343 |
| 0.6 | 0.442 | 0.017 | 3.19 | 0.0286 |
| 0.8 | 0.270 | 0.010 | 2.28 | 0.0204 |
| 1.0 | 0.201 | 0.007 | 1.58 | 0.0141 |
| 1.2 | 0.136 | 0.005 | 1.12 | 0.00998 |
| 1.4 | 0.106 | 0.004 | 0.81 | 0.00725 |
| 1.6 | 0.078 | 0.003 | 0.578 | 0.00517 |
| 1.8 | 0.048 | 0.002 | 0.369 | 0.0033 |
| 2.0 | 0.021 | 0.001 | 0.192 | 0.00172 |
| 2.2 | 0.003 | 0.000 | 0.0726 | 0.00065 |

The peaks at 1.5 keV are below. A peak's place in LAK is the energy that has the same share of the electrons above it.

| Phase | Binding energy (eV) | In LAK (eV) | Height (b/eV per atom) | Made of |
| --- | --- | --- | --- | --- |
| H2 | 0.4 ± <0.1 | 0.4 | 3.83 | H s 100% |

## SiMo3, a competing phase

In r²SCAN, on a 8×8×8 mesh, the Fermi level is at 12.8037 eV. The settings and the last cycles are below, and then, as a sample of VASP's projections, those of the highest filled band at the first k-point. The atoms are 2 Si, 6 Mo, in that order.

```
ENCUT = 500
ISMEAR = 0
SIGMA = 0.1
METAGGA = R2SCAN
LORBIT = 1
RWIGS = 1.11 1.45

       N       E                     dE             d eps       ncg     rms          rms(c)
DAV:   6    -0.181331520445E+03   -0.14952E-04   -0.45613E-05  3792   0.436E-02    0.158E-02
DAV:   7    -0.181331520068E+03    0.37766E-06   -0.12531E-05  3544   0.264E-02
   1 F= -.18133152E+03 E0= -.18132099E+03  d E =-.210668E-01

band    44 # energy   11.10624729 # occ.  2.00000000
ion      s     py     pz     px    dxy    dyz    dz2    dxz  x2-y2  fy3x2   fxyz   fyz2    fz3   fxz2   fzx2    fx3    tot
    1  0.000  0.000  0.000  0.000  0.000  0.000  0.001  0.000  0.002  0.000  0.000  0.000  0.000  0.000  0.000  0.000  0.003
    2  0.000  0.000  0.000  0.000  0.000  0.000  0.001  0.000  0.002  0.000  0.000  0.000  0.000  0.000  0.000  0.000  0.003
    3  0.007  0.000  0.000  0.000  0.000  0.000  0.087  0.000  0.003  0.000  0.000  0.000  0.000  0.000  0.000  0.000  0.098
    4  0.007  0.000  0.000  0.000  0.000  0.000  0.087  0.000  0.003  0.000  0.000  0.000  0.000  0.000  0.000  0.000  0.098
    5  0.002  0.013  0.000  0.000  0.000  0.000  0.139  0.000  0.006  0.001  0.000  0.001  0.000  0.000  0.000  0.000  0.161
    6  0.002  0.013  0.000  0.000  0.000  0.000  0.139  0.000  0.006  0.001  0.000  0.001  0.000  0.000  0.000  0.000  0.161
    7  0.002  0.000  0.000  0.011  0.000  0.000  0.136  0.000  0.003  0.000  0.000  0.000  0.000  0.001  0.000  0.000  0.153
    8  0.002  0.000  0.000  0.011  0.000  0.000  0.136  0.000  0.003  0.000  0.000  0.000  0.000  0.001  0.000  0.000  0.153
tot    0.021  0.026  0.001  0.023  0.000  0.000  0.726  0.000  0.027  0.001  0.000  0.002  0.000  0.002  0.001  0.001  0.829
```

In LAK, on a 8×8×8 mesh, the Fermi level is at 13.0199 eV. The settings and the last cycles are below, and then, as a sample of VASP's projections, those of the highest filled band at the first k-point. The atoms are 2 Si, 6 Mo, in that order.

```
ENCUT = 500
ISMEAR = 0
SIGMA = 0.1
METAGGA = LAK
LORBIT = 1
RWIGS = 1.11 1.45

       N       E                     dE             d eps       ncg     rms          rms(c)
DAV:   6     0.784213948588E+02   -0.10765E-03   -0.24460E-04  5664   0.112E-01    0.535E-02
DAV:   7     0.784213869949E+02   -0.78639E-05   -0.46903E-05  4112   0.405E-02
   1 F= 0.78421387E+02 E0= 0.78431594E+02  d E =-.204144E-01

band    44 # energy   11.29727599 # occ.  2.00000000
ion      s     py     pz     px    dxy    dyz    dz2    dxz  x2-y2  fy3x2   fxyz   fyz2    fz3   fxz2   fzx2    fx3    tot
    1  0.000  0.000  0.000  0.000  0.000  0.000  0.002  0.000  0.001  0.000  0.000  0.000  0.000  0.000  0.000  0.000  0.003
    2  0.000  0.000  0.000  0.000  0.000  0.000  0.002  0.000  0.001  0.000  0.000  0.000  0.000  0.000  0.000  0.000  0.003
    3  0.000  0.000  0.017  0.000  0.000  0.000  0.000  0.000  0.161  0.000  0.000  0.000  0.002  0.000  0.000  0.000  0.180
    4  0.000  0.000  0.017  0.000  0.000  0.000  0.000  0.000  0.161  0.000  0.000  0.000  0.002  0.000  0.000  0.000  0.180
    5  0.005  0.004  0.000  0.000  0.000  0.000  0.002  0.000  0.101  0.001  0.000  0.000  0.000  0.000  0.000  0.000  0.114
    6  0.005  0.004  0.000  0.000  0.000  0.000  0.002  0.000  0.101  0.001  0.000  0.000  0.000  0.000  0.000  0.000  0.114
    7  0.005  0.000  0.000  0.004  0.000  0.000  0.002  0.000  0.101  0.000  0.000  0.000  0.000  0.000  0.000  0.001  0.114
    8  0.005  0.000  0.000  0.004  0.000  0.000  0.002  0.000  0.101  0.000  0.000  0.000  0.000  0.000  0.000  0.001  0.114
tot    0.022  0.009  0.035  0.009  0.000  0.000  0.013  0.000  0.730  0.001  0.000  0.000  0.003  0.000  0.000  0.001  0.823
```

The filled states of r²SCAN, per eV and atom, summed from VASP's projections with a Gaussian of standard deviation 0.15 eV, and the two spectra in barns per eV and atom, are below. Rows with next to no filled states are left out.

| Binding energy (eV) | Si s | Si p | Si d | Mo s | Mo p | Mo d | Mo f | At 1.5 keV | At 6 keV |
| --- | --- | --- | --- | --- | --- | --- | --- | --- | --- |
| -0.4 | 0.000 | 0.000 | 0.000 | 0.000 | 0.000 | 0.003 | 0.000 | 24.2 | 0.283 |
| -0.2 | 0.000 | 0.001 | 0.001 | 0.000 | 0.003 | 0.042 | 0.002 | 79.3 | 0.939 |
| 0.0 | 0.000 | 0.004 | 0.002 | 0.002 | 0.011 | 0.155 | 0.006 | 172 | 2.05 |
| 0.2 | 0.000 | 0.008 | 0.005 | 0.004 | 0.021 | 0.271 | 0.011 | 264 | 3.17 |
| 0.4 | 0.000 | 0.010 | 0.005 | 0.003 | 0.024 | 0.316 | 0.012 | 313 | 3.74 |
| 0.6 | 0.000 | 0.009 | 0.005 | 0.003 | 0.024 | 0.292 | 0.011 | 310 | 3.71 |
| 0.8 | 0.001 | 0.007 | 0.004 | 0.002 | 0.020 | 0.246 | 0.010 | 287 | 3.45 |
| 1.0 | 0.001 | 0.006 | 0.004 | 0.001 | 0.019 | 0.226 | 0.009 | 299 | 3.71 |
| 1.2 | 0.001 | 0.006 | 0.004 | 0.003 | 0.027 | 0.260 | 0.009 | 415 | 5.45 |
| 1.4 | 0.002 | 0.015 | 0.008 | 0.011 | 0.075 | 0.556 | 0.016 | 640 | 8.65 |
| 1.6 | 0.004 | 0.023 | 0.013 | 0.020 | 0.107 | 0.846 | 0.025 | 828 | 11.2 |
| 1.8 | 0.003 | 0.018 | 0.013 | 0.016 | 0.080 | 0.771 | 0.023 | 869 | 11.4 |
| 2.0 | 0.002 | 0.017 | 0.012 | 0.009 | 0.066 | 0.699 | 0.018 | 835 | 10.8 |
| 2.2 | 0.002 | 0.021 | 0.013 | 0.009 | 0.083 | 0.766 | 0.018 | 784 | 10.1 |
| 2.4 | 0.002 | 0.016 | 0.010 | 0.010 | 0.063 | 0.597 | 0.014 | 677 | 8.87 |
| 2.6 | 0.002 | 0.010 | 0.005 | 0.016 | 0.046 | 0.419 | 0.009 | 561 | 7.55 |
| 2.8 | 0.001 | 0.012 | 0.004 | 0.017 | 0.046 | 0.424 | 0.008 | 505 | 6.88 |
| 3.0 | 0.001 | 0.017 | 0.003 | 0.009 | 0.044 | 0.407 | 0.008 | 514 | 6.97 |
| 3.2 | 0.001 | 0.019 | 0.003 | 0.013 | 0.051 | 0.461 | 0.009 | 598 | 8.19 |
| 3.4 | 0.001 | 0.024 | 0.005 | 0.027 | 0.072 | 0.648 | 0.012 | 744 | 10.3 |
| 3.6 | 0.003 | 0.034 | 0.007 | 0.036 | 0.089 | 0.796 | 0.013 | 865 | 12 |
| 3.8 | 0.004 | 0.040 | 0.007 | 0.034 | 0.076 | 0.843 | 0.013 | 872 | 11.9 |
| 4.0 | 0.002 | 0.038 | 0.004 | 0.029 | 0.047 | 0.668 | 0.010 | 762 | 10.2 |
| 4.2 | 0.001 | 0.046 | 0.002 | 0.027 | 0.037 | 0.527 | 0.008 | 623 | 8.4 |
| 4.4 | 0.001 | 0.056 | 0.002 | 0.023 | 0.034 | 0.392 | 0.008 | 533 | 7.44 |
| 4.6 | 0.001 | 0.062 | 0.003 | 0.031 | 0.036 | 0.409 | 0.008 | 522 | 7.67 |
| 4.8 | 0.001 | 0.075 | 0.003 | 0.044 | 0.042 | 0.478 | 0.008 | 555 | 8.61 |
| 5.0 | 0.001 | 0.087 | 0.003 | 0.059 | 0.047 | 0.473 | 0.007 | 564 | 9.32 |
| 5.2 | 0.001 | 0.087 | 0.003 | 0.066 | 0.045 | 0.403 | 0.005 | 522 | 9.21 |
| 5.4 | 0.001 | 0.077 | 0.002 | 0.067 | 0.037 | 0.347 | 0.004 | 439 | 8.31 |
| 5.6 | 0.001 | 0.053 | 0.001 | 0.057 | 0.023 | 0.223 | 0.002 | 341 | 7.27 |
| 5.8 | 0.001 | 0.041 | 0.001 | 0.068 | 0.021 | 0.124 | 0.002 | 280 | 7.24 |
| 6.0 | 0.003 | 0.050 | 0.001 | 0.108 | 0.027 | 0.137 | 0.002 | 279 | 8.27 |
| 6.2 | 0.005 | 0.059 | 0.001 | 0.132 | 0.027 | 0.170 | 0.002 | 279 | 8.57 |
| 6.4 | 0.004 | 0.043 | 0.000 | 0.095 | 0.016 | 0.133 | 0.001 | 220 | 6.74 |
| 6.6 | 0.001 | 0.018 | 0.000 | 0.038 | 0.005 | 0.050 | 0.000 | 124 | 3.8 |
| 6.8 | 0.000 | 0.005 | 0.000 | 0.010 | 0.001 | 0.011 | 0.000 | 49.1 | 1.52 |
| 7.0 | 0.000 | 0.001 | 0.000 | 0.001 | 0.000 | 0.001 | 0.000 | 13.7 | 0.437 |
| 8.8 | 0.001 | 0.000 | 0.000 | 0.000 | 0.000 | 0.000 | 0.000 | 10.5 | 0.292 |
| 9.0 | 0.009 | 0.000 | 0.000 | 0.000 | 0.002 | 0.003 | 0.000 | 44.7 | 1.24 |
| 9.2 | 0.051 | 0.000 | 0.000 | 0.003 | 0.013 | 0.019 | 0.001 | 126 | 3.49 |
| 9.4 | 0.158 | 0.000 | 0.000 | 0.014 | 0.033 | 0.068 | 0.003 | 234 | 6.53 |
| 9.6 | 0.224 | 0.000 | 0.000 | 0.028 | 0.042 | 0.099 | 0.004 | 285 | 8.11 |
| 9.8 | 0.137 | 0.000 | 0.000 | 0.029 | 0.025 | 0.052 | 0.002 | 236 | 7.04 |
| 10.0 | 0.070 | 0.000 | 0.000 | 0.026 | 0.013 | 0.019 | 0.001 | 152 | 4.9 |
| 10.2 | 0.045 | 0.000 | 0.000 | 0.023 | 0.007 | 0.008 | 0.001 | 92.7 | 3.31 |
| 10.4 | 0.031 | 0.000 | 0.000 | 0.020 | 0.004 | 0.004 | 0.001 | 61.5 | 2.39 |
| 10.6 | 0.023 | 0.000 | 0.000 | 0.017 | 0.002 | 0.002 | 0.000 | 43.2 | 1.78 |
| 10.8 | 0.016 | 0.000 | 0.000 | 0.014 | 0.001 | 0.001 | 0.000 | 29.8 | 1.28 |
| 11.0 | 0.009 | 0.000 | 0.000 | 0.009 | 0.000 | 0.000 | 0.000 | 18.1 | 0.802 |
| 11.2 | 0.003 | 0.000 | 0.000 | 0.003 | 0.000 | 0.000 | 0.000 | 8.72 | 0.394 |
| 11.4 | 0.000 | 0.000 | 0.000 | 0.000 | 0.000 | 0.000 | 0.000 | 2.97 | 0.136 |

The peaks at 1.5 keV are below. A peak's place in LAK is the energy that has the same share of the electrons above it.

| Phase | Binding energy (eV) | In LAK (eV) | Height (b/eV per atom) | Made of |
| --- | --- | --- | --- | --- |
| SiMo3 | 1.8 ± <0.1 | 1.8 | 869 | Mo d 86%, Mo p 12% |
| SiMo3 | 3.7 ± 0.1 | 3.8 | 886 | Mo d 85%, Mo p 11% |
| SiMo3 | 9.6 ± 0.1 | 9.7 | 285 | Si s 55%, Mo d 24%, Mo p 14% |

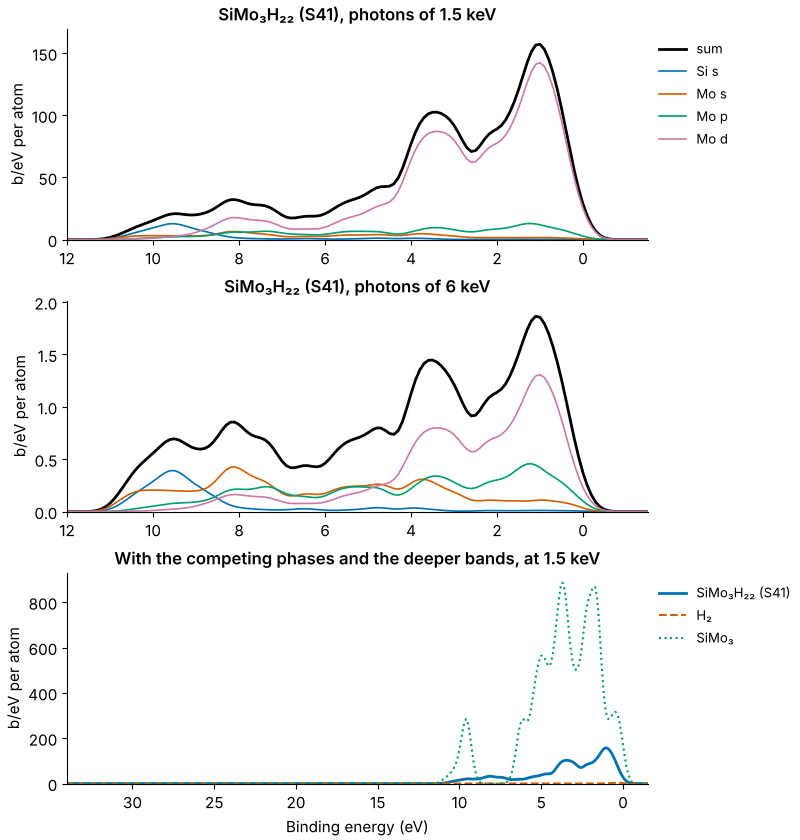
The valence photoemission of SiMo3H22 (S41) in r²SCAN without spin–orbit coupling, by orbital at two photon energies, and beside its competing phases. Each crystal's energies are counted from its own valence top, or Fermi level if it has no gap, and lines are drawn 0.6 eV wide. The first two panels are scaled to the upper band, so a deeper peak may run off them.

## Wall times

Each is the whole time from the start to the converged result. Like runs can differ several times over from one machine to another.

```
VASP, r²SCAN, valence states, SiMo3H22 (S41), 52 atoms, 500 eV, 9×9×1 k-points: 27.2 min on 16 virtual CPU cores (AMD EPYC)
VASP, LAK, valence states, SiMo3H22 (S41), 52 atoms, 500 eV, 9×9×1 k-points: 37.0 min on 16 virtual CPU cores (AMD EPYC)
VASP, r²SCAN, valence states, H2, 4 atoms, 500 eV, 8×8×6 k-points: 0.13 min on 16 virtual CPU cores (AMD EPYC)
VASP, LAK, valence states, H2, 4 atoms, 500 eV, 8×8×6 k-points: 0.18 min on 16 virtual CPU cores (AMD EPYC)
VASP, r²SCAN, valence states, SiMo3, 8 atoms, 500 eV, 8×8×8 k-points: 0.70 min on 16 virtual CPU cores (AMD EPYC)
VASP, LAK, valence states, SiMo3, 8 atoms, 500 eV, 8×8×8 k-points: 0.80 min on 16 virtual CPU cores (AMD EPYC)
```
